# Work function: Ba4Ti3Si3, polymorph S13

The slabs' levels are VASP's, in r²SCAN+rVV10.

Ba4Ti3Si3 is treated as an alloy, with no charges.

## Set-up

The slabs are cut from polymorph S13, as DFT relaxed it. The slabs are those of the surface energies, with the same indices.

As it is calculated here, without spin or U, the crystal is a metal, so it has a work function and no band edges. That is the energy from the Fermi level to the vacuum just outside a face.

## The (001) face

The slab has 60 atoms in 1 repeat of the crystal, and as cut is 16.1 Å thick. No thicker one was run in DFT.

This is VASP's electrostatic energy of an electron, averaged over planes, on the slab's own zero. Each pair is a height above the slab's middle in Å and the energy in eV.

```
−15.44 5.135; −14.94 5.134; −14.44 5.134; −13.94 5.133; −13.44 5.131; −12.94 5.128; −12.44 5.119; −11.94 5.100; −11.44 5.056; −10.94 4.955; −10.44 4.736; −9.94 4.270; −9.44 3.229; −8.94 0.965; −8.44 −2.434; −7.94 −5.906; −7.44 −6.554; −6.94 −3.126; −6.44 1.034; −5.94 1.723; −5.44 0.178; −4.94 −2.158; −4.44 −5.248; −3.94 −6.870; −3.44 −4.466; −2.94 0.319; −2.44 2.691; −1.94 1.695; −1.44 −2.793; −0.94 −6.840; −0.44 −5.859; 0.06 −4.066; 0.56 −3.488; 1.06 −3.087; 1.56 −0.821; 2.06 −2.919; 2.56 −11.869; 3.06 −10.762; 3.56 −3.963; 4.06 −3.723; 4.56 −6.069; 5.06 −13.013; 5.56 −8.724; 6.06 0.840; 6.56 2.521; 7.06 −1.846; 7.56 −7.788; 8.06 −7.962; 8.56 −2.539; 9.06 1.768; 9.56 3.504; 10.06 4.338; 10.56 4.770; 11.06 4.986; 11.56 5.090; 12.06 5.137; 12.56 5.158; 13.06 5.167; 13.56 5.171; 14.06 5.172; 14.56 5.173; 15.06 5.173; 15.56 5.174
```

The vacuum level, read 1.5 Å from the cell's edge, is 5.134 eV below the slab and 5.173 above it. It changes by 0.002 eV over the next 0.7 Å inward.

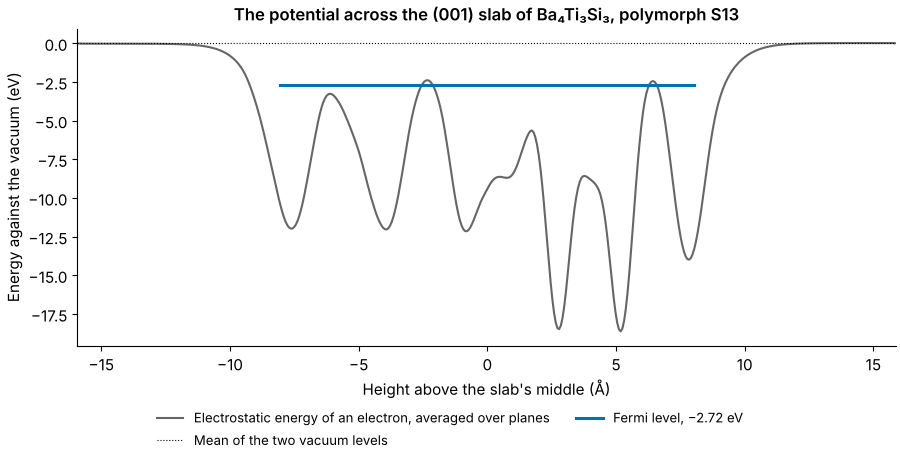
The potential across the (001) slab in r²SCAN+rVV10, with its Fermi level.

At each point of the relaxation the driver returned the mean vacuum level and the Fermi level, in eV.

| Point | Vacuum | Fermi level | Difference |
| --- | --- | --- | --- |
| 1 | 5.144 | 2.435 | 2.709 |
| 2 | 5.153 | 2.432 | 2.721 |

```
 E-fermi :   2.4319     XC(G=0):  -6.3849     alpha+bet : -7.1593
```

The slab's Fermi level is 2.432 eV, so its work function is 2.70 and 2.74 eV below and above.

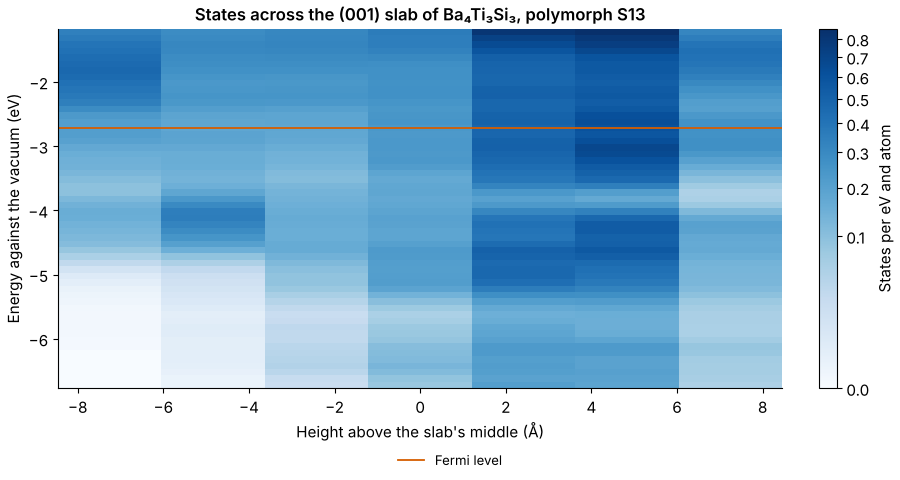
The density of states in slices across the (001) slab in r²SCAN+rVV10, counting only what lies within the atoms' spheres, with each atom shared between its two nearest slices. It comes from a 5×3×1 mesh with each level broadened by a Gaussian of 0.1 eV, so edges are blurred and a wide band can show false dips. The colour scale is stretched at its low end, so that faint states show.

## The (011) face

The slab has 60 atoms in 1 repeat of the crystal, and as cut is 13.9 Å thick. No thicker one was run in DFT.

This is VASP's electrostatic energy of an electron, averaged over planes, on the slab's own zero. Each pair is a height above the slab's middle in Å and the energy in eV.

```
−14.33 3.276; −13.83 3.276; −13.33 3.276; −12.83 3.275; −12.33 3.275; −11.83 3.273; −11.33 3.270; −10.83 3.264; −10.33 3.250; −9.83 3.219; −9.33 3.155; −8.83 3.025; −8.33 2.747; −7.83 2.004; −7.33 0.580; −6.83 −0.472; −6.33 −1.058; −5.83 −2.277; −5.33 −3.405; −4.83 −3.448; −4.33 −3.065; −3.83 −3.771; −3.33 −4.843; −2.83 −4.807; −2.33 −5.136; −1.83 −4.651; −1.33 −4.779; −0.83 −4.362; −0.33 −4.654; 0.17 −5.407; 0.67 −4.720; 1.17 −4.693; 1.67 −4.390; 2.17 −4.621; 2.67 −5.409; 3.17 −5.213; 3.67 −4.439; 4.17 −2.369; 4.67 −1.652; 5.17 −0.886; 5.67 0.063; 6.17 1.344; 6.67 2.458; 7.17 2.356; 7.67 1.929; 8.17 2.073; 8.67 2.623; 9.17 2.899; 9.67 2.988; 10.17 3.026; 10.67 3.044; 11.17 3.052; 11.67 3.056; 12.17 3.058; 12.67 3.059; 13.17 3.059; 13.67 3.059; 14.17 3.059
```

The vacuum level, read 1.5 Å from the cell's edge, is 3.276 eV below the slab and 3.059 above it. It changes by 0.001 eV over the next 0.7 Å inward.

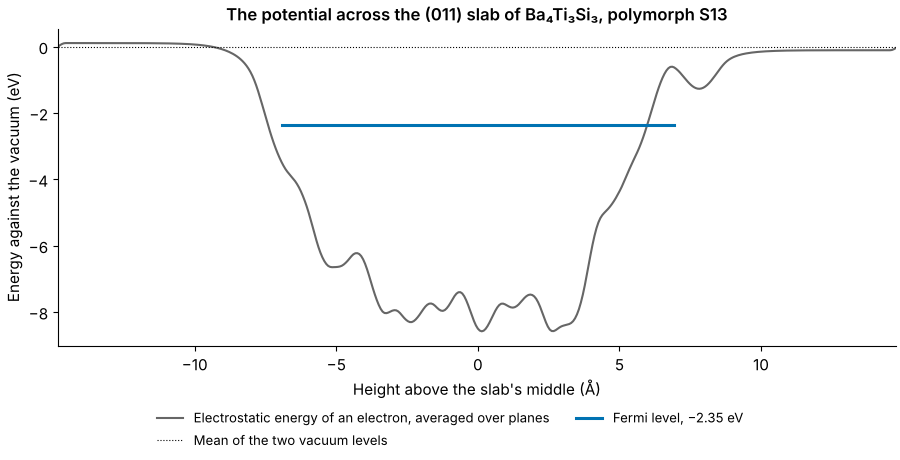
The potential across the (011) slab in r²SCAN+rVV10, with its Fermi level. The step at the cell's edge is the dipole correction.

At each point of the relaxation the driver returned the mean vacuum level and the Fermi level, in eV.

| Point | Vacuum | Fermi level | Difference |
| --- | --- | --- | --- |
| 1 | 3.210 | 0.778 | 2.432 |
| 2 | 3.190 | 0.799 | 2.391 |
| 3 | 3.167 | 0.818 | 2.349 |

```
 E-fermi :   0.8175     XC(G=0):  -4.5562     alpha+bet : -4.6564
```

The slab's Fermi level is 0.818 eV, so its work function is 2.46 and 2.24 eV below and above.

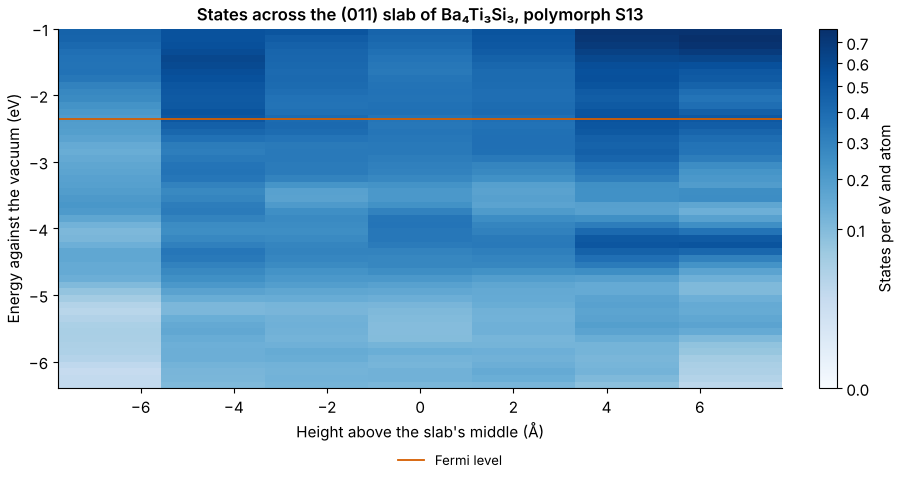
The density of states in slices across the (011) slab in r²SCAN+rVV10, counting only what lies within the atoms' spheres, with each atom shared between its two nearest slices. It comes from a 5×2×1 mesh with each level broadened by a Gaussian of 0.1 eV, so edges are blurred and a wide band can show false dips. The colour scale is stretched at its low end, so that faint states show.

## The (010) face

The slab has 60 atoms in 1 repeat of the crystal, and as cut is 12.1 Å thick. No thicker one was run in DFT.

This is VASP's electrostatic energy of an electron, averaged over planes, on the slab's own zero. Each pair is a height above the slab's middle in Å and the energy in eV.

```
−13.43 3.512; −12.93 3.512; −12.43 3.511; −11.93 3.511; −11.43 3.511; −10.93 3.509; −10.43 3.506; −9.93 3.498; −9.43 3.480; −8.93 3.441; −8.43 3.355; −7.93 3.152; −7.43 2.579; −6.93 1.631; −6.43 0.606; −5.93 −1.020; −5.43 −3.536; −4.93 −4.948; −4.43 −4.281; −3.93 −3.293; −3.43 −4.391; −2.93 −4.150; −2.43 −3.161; −1.93 −4.067; −1.43 −5.807; −0.93 −6.338; −0.43 −4.382; 0.07 −2.318; 0.57 −3.067; 1.07 −5.346; 1.57 −5.709; 2.07 −4.362; 2.57 −4.026; 3.07 −4.250; 3.57 −3.485; 4.07 −3.713; 4.57 −4.622; 5.07 −5.349; 5.57 −4.479; 6.07 −1.651; 6.57 1.154; 7.07 2.787; 7.57 3.387; 8.07 3.633; 8.57 3.741; 9.07 3.788; 9.57 3.808; 10.07 3.816; 10.57 3.820; 11.07 3.821; 11.57 3.822; 12.07 3.822; 12.57 3.822; 13.07 3.822; 13.57 3.823
```

The vacuum level, read 1.5 Å from the cell's edge, is 3.511 eV below the slab and 3.822 above it. It changes by 0.000 eV over the next 0.7 Å inward.

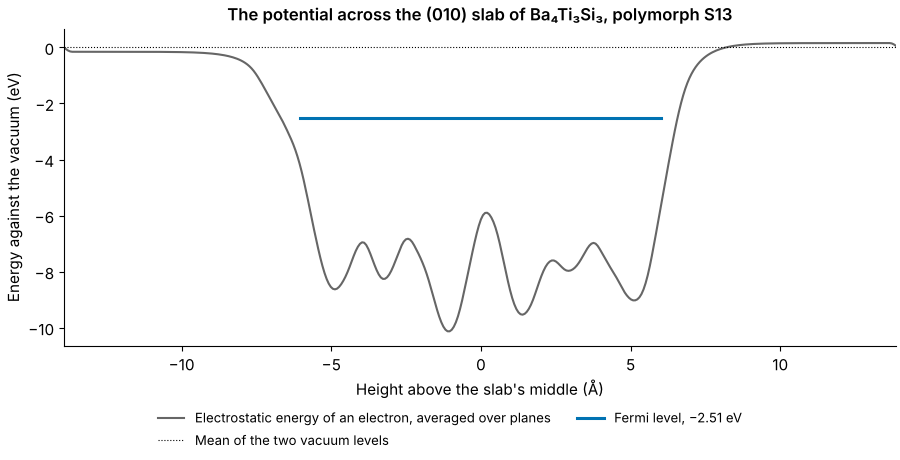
The potential across the (010) slab in r²SCAN+rVV10, with its Fermi level. The step at the cell's edge is the dipole correction.

At each point of the relaxation the driver returned the mean vacuum level and the Fermi level, in eV.

| Point | Vacuum | Fermi level | Difference |
| --- | --- | --- | --- |
| 1 | 3.671 | 1.146 | 2.525 |
| 2 | 3.667 | 1.152 | 2.515 |

```
 E-fermi :   1.1516     XC(G=0):  -5.0528     alpha+bet : -5.1987
```

The slab's Fermi level is 1.152 eV, so its work function is 2.36 and 2.67 eV below and above.

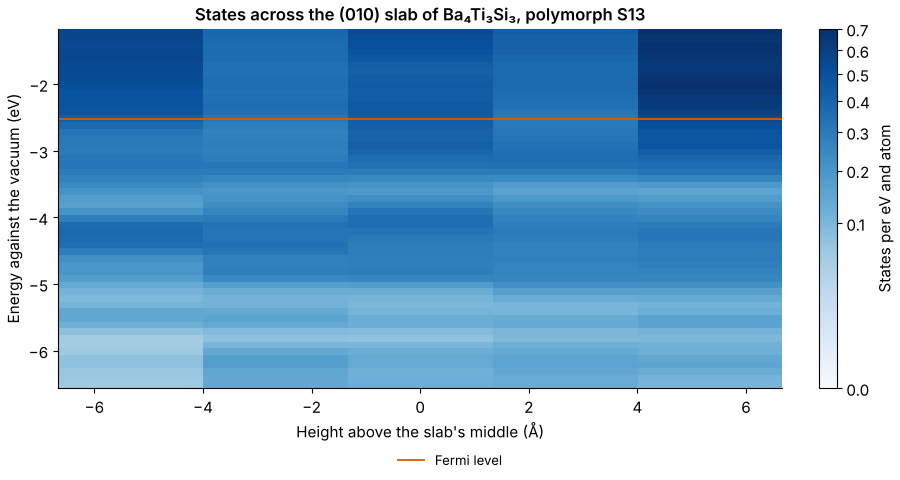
The density of states in slices across the (010) slab in r²SCAN+rVV10, counting only what lies within the atoms' spheres, with each atom shared between its two nearest slices. It comes from a 5×2×1 mesh with each level broadened by a Gaussian of 0.1 eV, so edges are blurred and a wide band can show false dips. The colour scale is stretched at its low end, so that faint states show.

To test the mesh, the starting geometry of (001) is run on 5×3×1 and on 6×4×1. The Fermi level and the planar averages, on each in turn:

```
 E-fermi :   2.4351     XC(G=0):  -6.3627     alpha+bet : -7.1592

−14.44 5.126; −12.94 5.122; −11.44 5.054; −9.94 4.291; −8.44 −2.324; −6.94 −3.366; −5.44 0.344; −3.94 −6.885; −2.44 2.596; −0.94 −6.830; 0.56 −3.485; 2.06 −2.914; 3.56 −3.952; 5.06 −13.042; 6.56 2.392; 8.06 −7.772; 9.56 3.543; 11.06 4.983; 12.56 5.148; 14.06 5.161

 E-fermi :   2.4355     XC(G=0):  -6.3613     alpha+bet : -7.1592

−14.44 5.126; −12.94 5.122; −11.44 5.054; −9.94 4.290; −8.44 −2.324; −6.94 −3.365; −5.44 0.345; −3.94 −6.883; −2.44 2.596; −0.94 −6.829; 0.56 −3.485; 2.06 −2.914; 3.56 −3.952; 5.06 −13.042; 6.56 2.391; 8.06 −7.773; 9.56 3.542; 11.06 4.982; 12.56 5.148; 14.06 5.161
```

The work function is 5.144 − (2.435) = 2.709 eV on the first, and 5.143 − (2.435) = 2.708 on the second.

## Result and limits

In r²SCAN+rVV10 the work function is 2.70 and 2.74 eV on the two sides of (001), 2.46 and 2.24 eV on the two sides of (011) and 2.36 and 2.67 eV on the two sides of (010). On (001) a finer mesh changes it by 0.00 eV. Where a face was relaxed in DFT, its error bar adds that to its last step's change in quadrature, and leaves out the slab's thickness and the functional. The faces are clean and in vacuum. Water, adsorbates or another termination add dipoles, which would move these levels. Spin–orbit coupling is left out.
